# Isotope shifts of the vibrations: KRb3Ca6Au2F18, polymorph F1

The nominal charges in KRb3Ca6Au2F18 are K +1, Rb +1, Ca +2, Au +1 and F -1.

## Ordering F1-1 (P2_1)

It stands for 82% of the polymorph at 300 K. Its modes are its own, so what follows isn't averaged with other orderings.

The modes are from r²SCAN+rVV10, in our DFT code.

Changing an isotope changes the masses and leaves the force constants alone, so the shifts show which atoms each line belongs to. The dynamical matrix was built again from the force constants that were calculated for the vibrations at Γ, with each of the elements below in turn given another mass, and modes were paired by the overlap of their eigenvectors. A star marks a pair whose squared overlap is under 0.7, where the new mass mixes neighbouring modes and the shift means little. The masses are physical constants.

| Element | Usual mass (amu) | Substituted mass (amu) |
| --- | --- | --- |
| K | 39.098 | 40.962 |
| Ca | 40.078 | 43.955 |
| Rb | 85.468 | 86.909 |

| cm⁻¹ | Symmetry | K's share (%), and shift with ⁴¹K (cm⁻¹) | Ca's share (%), and shift with ⁴⁴Ca (cm⁻¹) | Rb's share (%), and shift with ⁸⁷Rb (cm⁻¹) |
| --- | --- | --- | --- | --- |
| 17.0 | A | 9, -0.04 | 3, -0.02 | 7, -0.01 |
| 24.4 | B | 11, -0.06 | 11, -0.13 | 9, -0.02 |
| 26.6 | A | 2, -0.01 | 18, -0.24 | 27, -0.06 |
| 29.1 | A | 5, -0.04 | 14, -0.19 | 12, -0.03 |
| 31.8 | A | 5, -0.04 | 22, -0.34 | 28, -0.08 |
| 37.7 | B | 1, -0.01 | 6, -0.11 | 25, -0.08 |
| 37.8 | A | 1, -0.01 | 12, -0.22 | 20, -0.07 |
| 40.9 | B | 2, -0.02 | 4, -0.08 | 19, -0.07 |
| 41.9 | A | 0, 0.00 | 12, -0.25 | 18, -0.06 |
| 44.8 | A | 6, -0.06 | 1, -0.03 | 23, -0.09 |
| 46.0 | B | 8, -0.09 | 5, -0.10 | 15, -0.06 |
| 47.3 | B | 2, -0.02 | 6, -0.14 | 5, -0.02 |
| 49.9 | B | 4, -0.05 | 8, -0.20 | 14, -0.06 |
| 50.0 | A | 2, -0.02 | 4, -0.10 | 28, -0.11 |
| 53.4 | B | 1, -0.01 | 12, -0.31 | 38, -0.17 |
| 55.3 | A | 2, -0.03 | 13, -0.35 | 37, -0.17 |
| 56.0 | B | 4, -0.06 | 9, -0.23 | 38, -0.18 |
| 58.6 | A | 4, -0.05 | 12, -0.33 | 30, -0.15 |
| 61.8 | B | 1, -0.01 | 11, -0.34 | 62, -0.32 |
| 65.3 | A | 3, -0.05 | 17, -0.52 | 40, -0.22 |
| 65.6 | B | 1, -0.01 | 12, -0.39 | 44, -0.24 |
| 71.9 | B | 1, -0.02 | 17, -0.60 | 52, -0.32 |
| 72.8 | A | 1, -0.02 | 15, -0.54 | 23, -0.14 |
| 76.3 | B | 3, -0.05 | 16, -0.63 | 58, -0.39 |
| 77.4 | B | 5, -0.09 | 19, -0.68 | 39, -0.23 |
| 77.4 | A | 4, -0.07 | 10, -0.37 | 64, -0.42 |
| 80.1 | A | 1, -0.01 | 10, -0.37 | 76, -0.51 |
| 84.5 | A | 6, -0.12 | 30, -1.24 | 20, -0.14 |
| 84.7 | B | 4, -0.09 | 17, -0.69 | 37, -0.26 |
| 86.7 | A | 5, -0.11 | 19, -0.77 | 37, -0.27 |
| 88.4 | B | 16, -0.40 | 17, -0.26* | 31, -0.23 |
| 88.7 | B | 4, -0.05 | 29, -1.71* | 15, -0.11 |
| 88.9 | A | 23, -0.49 | 13, -0.61 | 20, -0.15 |
| 92.6 | B | 20, -0.39 | 15, -0.60 | 20, -0.16 |
| 93.8 | A | 17, -0.34 | 32, -1.33 | 15, -0.12 |
| 95.1 | A | 0, -0.01 | 23, -1.17 | 32, -0.26 |
| 99.3 | B | 11, -0.26 | 13, -0.61 | 26, -0.21 |
| 99.6 | A | 2, -0.05 | 35, -1.50 | 24, -0.20 |
| 104.2 | B | 5, -0.12 | 34, -1.87 | 29, -0.27 |
| 105.4 | A | 1, -0.03 | 24, -1.23 | 47, -0.42 |
| 106.2 | B | 3, -0.06 | 46, -2.17 | 11, -0.09 |
| 106.2 | A | 5, -0.12 | 13, -0.63 | 40, -0.35 |
| 111.0 | B | 2, -0.05 | 37, -2.13 | 22, -0.21 |
| 111.4 | A | 1, -0.04 | 44, -2.27 | 13, -0.12 |
| 113.0 | B | 2, -0.06 | 21, -0.99 | 45, -0.42 |
| 116.4 | A | 17, -0.46 | 11, -0.66 | 17, -0.16 |
| 116.5 | B | 2, -0.07 | 55, -3.03 | 5, -0.05 |
| 118.8 | B | 1, -0.04 | 28, -1.51 | 25, -0.24 |
| 123.9 | A | 2, -0.07 | 46, -3.07 | 4, -0.04 |
| 124.0 | B | 3, -0.09 | 36, -2.77 | 12, -0.12 |
| 125.1 | B | 8, -0.22 | 28, -0.90 | 8, -0.08 |
| 126.5 | A | 3, -0.08 | 19, -0.92* | 7, -0.07 |
| 127.7 | A | 9, -0.28 | 32, -1.68 | 7, -0.07 |
| 129.5 | A | 4, -0.11 | 17, -1.06 | 22, -0.24 |
| 133.8 | B | 8, -0.26 | 18, -1.18 | 11, -0.12 |
| 138.7 | B | 21, -0.69 | 21, -1.34 | 6, -0.07 |
| 142.9 | A | 9, -0.32 | 38, -2.61 | 8, -0.09 |
| 144.9 | B | 3, -0.11 | 35, -2.55 | 12, -0.15 |
| 145.0 | A | 13, -0.42 | 24, -1.63 | 14, -0.16 |
| 149.9 | A | 1, -0.04 | 55, -3.92 | 5, -0.07 |
| 151.4 | B | 1, -0.02 | 45, -3.16 | 9, -0.12 |
| 154.5 | A | 6, -0.23 | 30, -2.08 | 13, -0.17 |
| 155.3 | B | 1, -0.05 | 27, -1.94 | 12, -0.15 |
| 160.5 | A | 3, -0.12 | 47, -3.51 | 13, -0.17 |
| 160.8 | B | 9, -0.37 | 25, -1.95 | 13, -0.17 |
| 162.0 | B | 11, -0.39 | 11, -0.86 | 5, -0.07 |
| 163.8 | A | 5, -0.21 | 24, -1.84 | 9, -0.12 |
| 164.7 | B | 7, -0.23 | 17, -1.40 | 8, -0.10 |
| 165.1 | A | 13, -0.48 | 8, -0.60 | 7, -0.09 |
| 171.1 | B | 4, -0.17 | 33, -2.73 | 8, -0.11 |
| 175.4 | A | 4, -0.17 | 18, -1.44 | 11, -0.17 |
| 178.2 | B | 15, -0.60 | 28, -2.29 | 7, -0.10 |
| 179.1 | A | 12, -0.56 | 22, -1.90 | 3, -0.04 |
| 180.2 | A | 14, -0.53 | 7, -0.57 | 5, -0.08 |
| 181.6 | B | 13, -0.61 | 14, -1.07 | 8, -0.12 |
| 184.1 | A | 1, -0.06 | 25, -2.20 | 2, -0.04 |
| 184.4 | B | 9, -0.34 | 12, -0.93 | 2, -0.03 |
| 188.0 | B | 1, -0.06 | 13, -1.15 | 4, -0.07 |
| 188.4 | A | 15, -0.64 | 16, -1.28 | 2, -0.03 |
| 190.0 | A | 4, -0.15 | 17, -1.57 | 3, -0.04 |
| 197.1 | B | 7, -0.33 | 22, -2.17 | 2, -0.04 |
| 198.1 | A | 1, -0.06 | 15, -1.36 | 1, -0.01 |
| 198.9 | B | 1, -0.05 | 4, -0.32 | 7, -0.11 |
| 198.9 | A | 1, -0.03 | 3, -0.26 | 6, -0.10 |
| 200.0 | B | 2, -0.09 | 14, -1.13 | 1, -0.02 |
| 205.2 | A | 3, -0.16 | 18, -1.83 | 2, -0.03 |
| 207.7 | B | 2, -0.10 | 15, -1.49 | 3, -0.06 |
| 208.6 | B | 2, -0.08 | 5, -0.54 | 2, -0.04 |
| 210.4 | A | 1, -0.04 | 4, -0.84* | 3, -0.04 |
| 212.7 | A | 5, -0.22 | 22, -1.74* | 5, -0.08 |
| 215.8 | B | 0, 0.00 | 31, -3.09 | 5, -0.09 |
| 218.6 | B | 8, -0.41 | 12, -1.32 | 3, -0.05 |
| 222.2 | A | 8, -0.42 | 5, -0.54 | 4, -0.08 |
| 224.4 | A | 1, -0.05 | 13, -1.31 | 5, -0.09 |
| 225.0 | B | 9, -0.48 | 14, -1.28 | 1, -0.02 |
| 232.6 | B | 5, -0.27 | 10, -1.12 | 5, -0.10 |
| 234.8 | A | 4, -0.26 | 15, -1.91 | 2, -0.05 |
| 237.1 | A | 5, -0.25 | 30, -2.95 | 3, -0.06 |
| 242.2 | B | 6, -0.29 | 16, -1.83 | 1, -0.02 |
| 242.4 | A | 0, -0.02 | 13, -1.47 | 5, -0.09 |
| 247.9 | A | 3, -0.17 | 25, -2.91 | 2, -0.03 |
| 250.0 | B | 0, -0.01 | 8, -1.21 | 4, -0.08 |
| 250.9 | B | 1, -0.04 | 12, -1.33 | 1, -0.02 |
| 251.0 | A | 1, -0.03 | 12, -1.39 | 0, 0.00 |
| 253.9 | B | 0, -0.01 | 28, -3.06 | 1, -0.02 |
| 255.1 | A | 2, -0.13 | 16, -2.10 | 1, -0.01 |
| 257.7 | B | 2, -0.13 | 21, -2.69 | 2, -0.03 |
| 262.4 | B | 1, -0.04 | 24, -2.75 | 2, -0.04 |
| 263.2 | A | 1, -0.07 | 20, -2.48 | 1, -0.03 |
| 266.7 | B | 3, -0.16 | 26, -2.95 | 0, -0.01 |
| 267.0 | A | 2, -0.13 | 25, -2.72 | 1, -0.01 |
| 270.8 | B | 1, -0.06 | 21, -2.94 | 1, -0.03 |
| 272.0 | A | 6, -0.33 | 26, -3.86 | 1, -0.01 |
| 273.6 | A | 0, -0.01 | 4, -0.34 | 0, 0.00 |
| 273.7 | B | 0, -0.01 | 6, -0.47 | 0, 0.00 |
| 274.4 | B | 4, -0.21 | 19, -2.57 | 0, -0.01 |
| 274.7 | A | 0, -0.01 | 30, -3.77 | 1, -0.01 |
| 279.7 | B | 1, -0.05 | 10, -1.26 | 0, -0.01 |
| 280.3 | A | 1, -0.09 | 18, -2.31 | 0, -0.01 |
| 281.1 | B | 1, -0.06 | 13, -1.33 | 1, -0.02 |
| 282.0 | A | 0, -0.01 | 19, -2.29 | 1, -0.01 |
| 284.5 | B | 0, -0.02 | 11, -1.80 | 0, 0.00 |
| 286.5 | A | 0, -0.02 | 9, -1.01 | 0, -0.01 |
| 293.5 | A | 1, -0.05 | 32, -4.30 | 0, -0.01 |
| 294.6 | B | 0, -0.02 | 30, -3.58 | 0, -0.01 |
| 298.3 | A | 1, -0.06 | 26, -3.69 | 1, -0.03 |
| 299.7 | A | 0, -0.02 | 19, -2.65 | 0, 0.00 |
| 300.7 | B | 0, -0.02 | 16, -2.22 | 0, 0.00 |
| 303.7 | B | 1, -0.08 | 14, -3.15* | 1, -0.02 |
| 304.5 | A | 0, -0.03 | 29, -3.96 | 0, -0.01 |
| 306.5 | A | 0, 0.00 | 28, -3.37 | 0, 0.00 |
| 308.0 | B | 3, -0.19 | 36, -4.33* | 1, -0.02 |
| 312.6 | B | 0, -0.01 | 27, -3.72 | 0, -0.01 |
| 313.4 | A | 3, -0.18 | 20, -2.75 | 0, -0.01 |
| 320.0 | B | 1, -0.08 | 39, -5.27 | 0, 0.00 |
| 322.2 | B | 1, -0.05 | 32, -4.81 | 0, 0.00 |
| 322.7 | A | 1, -0.04 | 31, -4.83 | 0, 0.00 |
| 325.5 | A | 0, -0.01 | 10, -1.47 | 0, 0.00 |
| 326.4 | A | 1, -0.05 | 33, -4.33 | 0, 0.00 |
| 327.0 | B | 1, -0.05 | 33, -4.37 | 0, 0.00 |
| 329.1 | B | 0, 0.00 | 10, -0.60* | 0, 0.00 |
| 332.8 | A | 0, -0.01 | 37, -5.38 | 0, 0.00 |
| 332.8 | B | 0, 0.00 | 37, -6.27* | 0, 0.00 |
| 334.4 | B | 0, 0.00 | 12, -1.78 | 0, -0.01 |
| 336.2 | A | 0, -0.01 | 12, -1.72 | 0, 0.00 |
| 341.7 | A | 0, 0.00 | 10, -1.46 | 0, 0.00 |
| 342.3 | B | 0, -0.01 | 12, -1.81 | 0, 0.00 |
| 351.5 | A | 0, -0.03 | 35, -5.69 | 0, 0.00 |
| 354.0 | B | 1, -0.07 | 26, -4.54 | 0, -0.01 |
| 354.9 | A | 1, -0.11 | 17, -2.60 | 0, -0.01 |
| 356.3 | A | 0, -0.01 | 34, -5.07 | 0, -0.01 |
| 359.0 | B | 1, -0.05 | 30, -4.41 | 0, -0.01 |
| 361.4 | B | 0, -0.03 | 21, -3.04 | 0, 0.00 |
| 361.5 | A | 0, 0.00 | 20, -2.99 | 0, 0.00 |
| 365.6 | A | 0, 0.00 | 26, -3.64 | 0, -0.01 |
| 370.4 | B | 0, -0.01 | 35, -5.54 | 0, -0.01 |
| 372.6 | B | 0, -0.03 | 36, -5.77 | 0, -0.01 |
| 377.2 | A | 0, -0.02 | 22, -4.00 | 1, -0.02 |
| 385.8 | B | 0, -0.03 | 20, -3.28 | 0, -0.01 |
| 396.2 | B | 0, 0.00 | 11, -2.24 | 0, -0.01 |
| 397.7 | A | 0, -0.02 | 37, -6.35 | 0, -0.01 |
| 401.2 | B | 1, -0.07 | 16, -2.40 | 0, -0.01 |
| 401.6 | A | 0, -0.04 | 17, -2.91 | 0, -0.01 |
| 411.6 | A | 0, -0.03 | 27, -4.84 | 0, 0.00 |
| 423.9 | A | 0, -0.01 | 28, -4.88 | 0, -0.01 |
| 428.3 | B | 0, -0.01 | 34, -6.26 | 0, -0.01 |
| 434.2 | A | 1, -0.05 | 31, -5.76 | 1, -0.02 |
| 436.3 | B | 0, -0.04 | 34, -6.51 | 1, -0.02 |
| 446.4 | B | 0, -0.03 | 36, -7.08 | 0, -0.01 |
| 458.8 | A | 0, 0.00 | 2, -0.42 | 0, 0.00 |
| 459.6 | B | 0, -0.01 | 3, -0.57 | 0, 0.00 |
| 491.9 | B | 0, -0.03 | 2, -0.32 | 0, 0.00 |
| 492.2 | A | 0, -0.03 | 2, -0.34 | 0, -0.01 |
| 508.3 | A | 0, 0.00 | 1, -0.25 | 0, 0.00 |
| 511.5 | B | 0, -0.01 | 3, -0.65 | 0, 0.00 |
| 526.0 | A | 0, 0.00 | 2, -0.53 | 0, 0.00 |
| 539.9 | B | 0, -0.01 | 2, -0.42 | 0, -0.01 |

For a small change of mass, or a mode that the element dominates, and unless the mode mixes with a near one of its own symmetry, a shift is close to ω[√(1 − s(1 − m/m′)) − 1], where m and m′ are the two masses and s is the element's share of the kinetic energy. That is exact for a diatomic molecule, and for any mode to first order in the change of mass. For the mode at 446 cm⁻¹ (B) with ⁴⁴Ca that is 446.4 × [√(1 − 0.356 × 0.0882) − 1] = -7.06 cm⁻¹, against -7.08 from the whole matrix. The shifts are harmonic, and leave out the change of volume and the disorder of a mixture of isotopes.

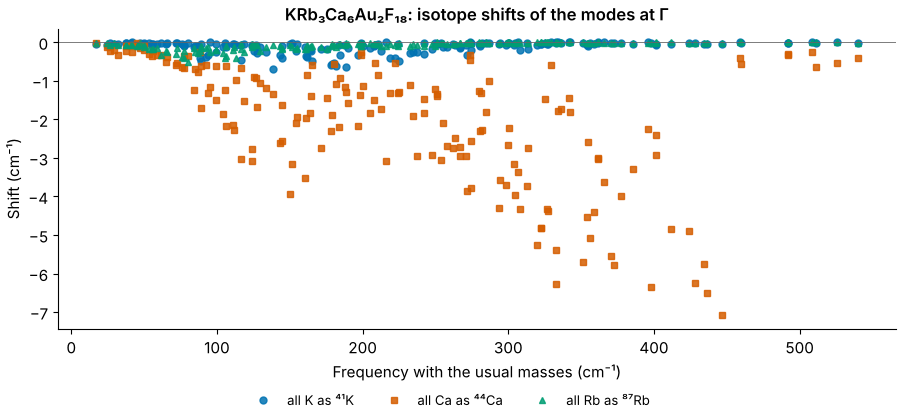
How far each real mode at Γ of ordering F1-1 (P2_1) moves when all atoms of one element are given another isotope's mass.

## Ordering F1-10 (P1)

It stands for 13% of the polymorph at 300 K. Its modes are its own, so what follows isn't averaged with other orderings.

The modes are from r²SCAN+rVV10, in our DFT code.

Changing an isotope changes the masses and leaves the force constants alone, so the shifts show which atoms each line belongs to. The dynamical matrix was built again from the force constants that were calculated for the vibrations at Γ, with each of the elements below in turn given another mass, and modes were paired by the overlap of their eigenvectors. A star marks a pair whose squared overlap is under 0.7, where the new mass mixes neighbouring modes and the shift means little. The masses are physical constants.

| Element | Usual mass (amu) | Substituted mass (amu) |
| --- | --- | --- |
| K | 39.098 | 40.962 |
| Ca | 40.078 | 43.955 |
| Rb | 85.468 | 86.909 |

| cm⁻¹ | Symmetry | K's share (%), and shift with ⁴¹K (cm⁻¹) | Ca's share (%), and shift with ⁴⁴Ca (cm⁻¹) | Rb's share (%), and shift with ⁸⁷Rb (cm⁻¹) |
| --- | --- | --- | --- | --- |
| 10.7 | A | 1, 0.00 | 5, -0.02 | 34, -0.03 |
| 22.1 | A | 8, -0.04 | 10, -0.10 | 14, -0.03 |
| 25.9 | A | 4, -0.03 | 20, -0.25 | 18, -0.04 |
| 28.7 | A | 3, -0.02 | 9, -0.12 | 15, -0.04 |
| 31.7 | A | 2, -0.02 | 22, -0.34 | 33, -0.09 |
| 37.4 | A | 1, -0.01 | 12, -0.20 | 23, -0.07 |
| 38.4 | A | 1, -0.01 | 8, -0.14 | 27, -0.09 |
| 39.9 | A | 1, -0.01 | 12, -0.24 | 19, -0.06 |
| 41.3 | A | 1, -0.01 | 4, -0.08 | 18, -0.06 |
| 43.3 | A | 1, -0.01 | 3, -0.07 | 9, -0.03 |
| 45.3 | A | 7, -0.08 | 4, -0.09 | 21, -0.08 |
| 46.8 | A | 1, -0.01 | 5, -0.11 | 8, -0.03 |
| 47.9 | A | 2, -0.02 | 9, -0.21 | 19, -0.08 |
| 51.0 | A | 3, -0.04 | 5, -0.13 | 24, -0.10 |
| 52.7 | A | 1, -0.01 | 13, -0.32 | 31, -0.14 |
| 55.8 | A | 3, -0.04 | 8, -0.22 | 37, -0.17 |
| 56.5 | A | 3, -0.04 | 14, -0.39 | 40, -0.19 |
| 58.4 | A | 4, -0.06 | 13, -0.36 | 28, -0.14 |
| 63.9 | A | 3, -0.04 | 17, -0.52 | 33, -0.18 |
| 65.4 | A | 6, -0.09 | 13, -0.41 | 49, -0.27 |
| 67.6 | A | 6, -0.09 | 16, -0.51 | 41, -0.23 |
| 70.0 | A | 3, -0.06 | 16, -0.54 | 39, -0.23 |
| 72.7 | A | 1, -0.02 | 15, -0.52 | 53, -0.33 |
| 73.6 | A | 4, -0.07 | 17, -0.62 | 25, -0.15 |
| 75.7 | A | 1, -0.01 | 4, -0.15 | 62, -0.39 |
| 77.0 | A | 3, -0.05 | 13, -0.49 | 64, -0.42 |
| 80.7 | A | 8, -0.15 | 18, -0.79 | 31, -0.23 |
| 81.3 | A | 4, -0.09 | 18, -0.63 | 46, -0.29 |
| 85.2 | A | 6, -0.12 | 16, -0.69 | 41, -0.29 |
| 86.6 | A | 3, -0.08 | 28, -1.22 | 26, -0.19 |
| 87.4 | A | 8, -0.18 | 22, -0.87 | 31, -0.23 |
| 88.4 | A | 17, -0.42 | 16, -0.74 | 36, -0.27 |
| 89.3 | A | 18, -0.33 | 13, -0.51 | 34, -0.25 |
| 93.8 | A | 13, -0.27 | 23, -1.01 | 15, -0.11 |
| 94.6 | A | 21, -0.46 | 23, -1.00 | 19, -0.16 |
| 97.0 | A | 4, -0.08 | 26, -1.26 | 25, -0.21 |
| 99.1 | A | 12, -0.28 | 20, -0.97 | 26, -0.21 |
| 101.1 | A | 5, -0.12 | 31, -1.42 | 20, -0.21 |
| 101.4 | A | 5, -0.10 | 27, -1.24 | 31, -0.22 |
| 104.7 | A | 3, -0.08 | 19, -1.22 | 45, -0.41 |
| 106.0 | A | 3, -0.07 | 32, -1.55 | 28, -0.24 |
| 107.4 | A | 7, -0.17 | 41, -1.89 | 11, -0.09 |
| 110.6 | A | 2, -0.07 | 28, -1.69 | 32, -0.30 |
| 111.3 | A | 2, -0.05 | 42, -2.17 | 14, -0.13 |
| 113.1 | A | 9, -0.23 | 27, -1.27 | 27, -0.24 |
| 115.0 | A | 5, -0.12 | 50, -2.68 | 9, -0.09 |
| 118.8 | A | 11, -0.32 | 20, -1.34 | 10, -0.10 |
| 120.6 | A | 9, -0.26 | 28, -1.81 | 12, -0.13 |
| 122.6 | A | 6, -0.15 | 24, -1.74* | 21, -0.22 |
| 123.9 | A | 5, -0.14 | 36, -1.70* | 6, -0.06 |
| 125.4 | A | 5, -0.13 | 40, -2.17 | 11, -0.11 |
| 126.8 | A | 4, -0.13 | 24, -1.25 | 15, -0.16 |
| 128.8 | A | 2, -0.06 | 23, -1.27 | 17, -0.18 |
| 131.9 | A | 8, -0.26 | 18, -1.16 | 22, -0.24 |
| 134.2 | A | 18, -0.56 | 25, -1.48 | 5, -0.05 |
| 140.2 | A | 12, -0.44 | 25, -1.92 | 8, -0.10 |
| 142.5 | A | 8, -0.28 | 32, -1.92 | 10, -0.12 |
| 144.8 | A | 6, -0.29 | 32, -2.54 | 13, -0.15 |
| 146.0 | A | 18, -0.54 | 28, -1.68 | 9, -0.11 |
| 150.3 | A | 4, -0.13 | 38, -3.03 | 7, -0.09 |
| 152.3 | A | 3, -0.10 | 52, -3.41 | 4, -0.05 |
| 154.3 | A | 3, -0.11 | 31, -2.19 | 16, -0.21 |
| 155.8 | A | 7, -0.25 | 27, -1.97 | 5, -0.07 |
| 157.8 | A | 1, -0.05 | 35, -2.67 | 9, -0.12 |
| 161.7 | A | 2, -0.08 | 25, -2.07 | 11, -0.15 |
| 163.1 | A | 8, -0.36 | 22, -1.69 | 8, -0.11 |
| 165.1 | A | 18, -0.64 | 20, -1.54 | 6, -0.09 |
| 165.6 | A | 8, -0.35 | 17, -1.22 | 9, -0.12 |
| 166.5 | A | 4, -0.13 | 20, -1.51 | 9, -0.13 |
| 169.2 | A | 4, -0.14 | 18, -1.37 | 14, -0.20 |
| 171.4 | A | 4, -0.15 | 16, -1.35 | 6, -0.08 |
| 173.7 | A | 4, -0.16 | 23, -1.75 | 8, -0.11 |
| 177.6 | A | 1, -0.05 | 17, -1.45 | 9, -0.13 |
| 179.0 | A | 7, -0.30 | 24, -1.87 | 4, -0.06 |
| 180.6 | A | 9, -0.42 | 19, -1.75 | 4, -0.06 |
| 182.2 | A | 14, -0.59 | 14, -1.05 | 6, -0.09 |
| 183.6 | A | 15, -0.62 | 19, -1.53 | 5, -0.07 |
| 185.8 | A | 10, -0.36 | 16, -1.66 | 4, -0.06 |
| 187.0 | A | 6, -0.25 | 20, -1.51 | 4, -0.05 |
| 190.3 | A | 4, -0.19 | 18, -1.74 | 2, -0.04 |
| 191.7 | A | 3, -0.12 | 13, -1.24 | 2, -0.03 |
| 194.0 | A | 6, -0.25 | 17, -1.32 | 3, -0.04 |
| 197.7 | A | 6, -0.26 | 17, -1.70 | 3, -0.04 |
| 199.6 | A | 2, -0.10 | 23, -1.90 | 1, -0.02 |
| 200.8 | A | 0, 0.00 | 3, -0.29 | 6, -0.10 |
| 205.6 | A | 2, -0.10 | 19, -1.88 | 2, -0.03 |
| 208.8 | A | 3, -0.15 | 17, -1.71 | 3, -0.05 |
| 210.2 | A | 2, -0.09 | 5, -0.57 | 3, -0.04 |
| 212.7 | A | 1, -0.07 | 8, -0.41* | 3, -0.06 |
| 213.4 | A | 4, -0.17 | 19, -2.46* | 4, -0.06 |
| 218.1 | A | 4, -0.19 | 14, -0.49* | 4, -0.07 |
| 219.0 | A | 5, -0.22 | 24, -3.40* | 2, -0.04 |
| 221.6 | A | 2, -0.12 | 10, -0.94 | 4, -0.08 |
| 224.2 | A | 8, -0.41 | 9, -0.84 | 4, -0.07 |
| 225.7 | A | 1, -0.06 | 14, -1.44 | 4, -0.08 |
| 231.9 | A | 1, -0.03 | 12, -1.37 | 4, -0.08 |
| 236.3 | A | 4, -0.22 | 15, -1.74 | 2, -0.03 |
| 239.9 | A | 9, -0.53 | 14, -1.95 | 2, -0.04 |
| 241.6 | A | 8, -0.36 | 24, -2.44 | 2, -0.03 |
| 243.3 | A | 1, -0.05 | 15, -1.64 | 3, -0.06 |
| 245.2 | A | 1, -0.05 | 13, -1.45 | 1, -0.01 |
| 248.8 | A | 1, -0.07 | 13, -1.29 | 1, -0.01 |
| 249.4 | A | 3, -0.17 | 26, -3.26 | 1, -0.02 |
| 250.0 | A | 1, -0.08 | 9, -0.87 | 4, -0.07 |
| 255.1 | A | 1, -0.04 | 25, -3.31 | 1, -0.02 |
| 255.8 | A | 3, -0.16 | 17, -1.81 | 1, -0.01 |
| 259.0 | A | 1, -0.08 | 17, -2.64* | 1, -0.02 |
| 259.4 | A | 1, -0.03 | 23, -2.34* | 2, -0.05 |
| 261.9 | A | 1, -0.03 | 18, -2.21 | 2, -0.04 |
| 265.2 | A | 0, -0.01 | 25, -2.79 | 1, -0.01 |
| 266.7 | A | 2, -0.13 | 25, -2.76 | 1, -0.01 |
| 269.3 | A | 1, -0.05 | 21, -2.96 | 1, -0.03 |
| 270.9 | A | 2, -0.11 | 22, -3.37* | 1, -0.03 |
| 271.7 | A | 0, -0.01 | 12, -1.30* | 0, -0.01 |
| 272.7 | A | 3, -0.17 | 18, -2.56* | 1, -0.02 |
| 273.7 | A | 0, -0.01 | 5, -0.40 | 0, 0.00 |
| 274.9 | A | 0, -0.02 | 30, -3.16* | 1, -0.02 |
| 279.8 | A | 2, -0.10 | 16, -1.80 | 0, -0.01 |
| 281.5 | A | 2, -0.09 | 13, -1.55 | 1, -0.01 |
| 283.0 | A | 0, -0.01 | 15, -2.18 | 0, -0.01 |
| 284.7 | A | 1, -0.03 | 13, -1.96 | 0, -0.01 |
| 286.0 | A | 0, -0.01 | 14, -1.61 | 1, -0.01 |
| 288.7 | A | 0, -0.01 | 17, -2.55 | 0, -0.01 |
| 293.6 | A | 1, -0.04 | 35, -4.22 | 0, -0.01 |
| 297.1 | A | 0, -0.02 | 26, -3.05 | 0, -0.01 |
| 298.5 | A | 0, -0.02 | 25, -3.81 | 1, -0.03 |
| 301.3 | A | 1, -0.07 | 21, -2.95 | 0, -0.01 |
| 302.8 | A | 1, -0.03 | 18, -3.22* | 1, -0.02 |
| 304.0 | A | 0, -0.02 | 27, -3.56* | 0, -0.01 |
| 304.5 | A | 0, -0.02 | 22, -2.99* | 0, -0.01 |
| 306.6 | A | 0, -0.03 | 25, -3.00* | 1, -0.02 |
| 309.0 | A | 0, -0.02 | 27, -3.54 | 0, -0.01 |
| 312.0 | A | 1, -0.10 | 26, -3.47 | 0, -0.01 |
| 315.4 | A | 0, -0.03 | 23, -3.04 | 0, -0.01 |
| 319.4 | A | 1, -0.05 | 37, -4.97 | 0, -0.01 |
| 321.6 | A | 0, -0.02 | 35, -5.10 | 0, 0.00 |
| 323.4 | A | 0, -0.01 | 22, -4.70* | 0, 0.00 |
| 324.9 | A | 0, -0.01 | 26, -2.43* | 0, 0.00 |
| 326.7 | A | 1, -0.06 | 28, -3.67* | 0, 0.00 |
| 328.0 | A | 0, 0.00 | 10, -1.28 | 0, 0.00 |
| 329.4 | A | 0, 0.00 | 29, -4.26 | 0, -0.01 |
| 332.9 | A | 0, -0.01 | 34, -5.23 | 0, 0.00 |
| 333.7 | A | 0, -0.01 | 31, -5.19* | 0, 0.00 |
| 334.2 | A | 0, -0.02 | 21, -1.90* | 0, -0.01 |
| 335.4 | A | 0, 0.00 | 11, -1.66 | 0, 0.00 |
| 341.2 | A | 0, 0.00 | 11, -1.57 | 0, -0.01 |
| 342.9 | A | 0, -0.02 | 9, -1.36 | 0, 0.00 |
| 351.2 | A | 0, -0.01 | 32, -5.40 | 0, 0.00 |
| 352.7 | A | 1, -0.08 | 21, -3.75 | 0, -0.01 |
| 354.1 | A | 0, -0.02 | 27, -4.15 | 0, -0.01 |
| 357.2 | A | 0, -0.03 | 33, -4.90 | 0, -0.01 |
| 358.7 | A | 0, -0.01 | 28, -4.52 | 0, -0.01 |
| 361.5 | A | 0, 0.00 | 24, -3.71 | 0, 0.00 |
| 362.4 | A | 0, -0.02 | 23, -3.18 | 0, -0.01 |
| 363.7 | A | 0, 0.00 | 26, -3.60 | 0, -0.01 |
| 369.7 | A | 0, -0.01 | 35, -5.45 | 0, -0.01 |
| 372.3 | A | 1, -0.04 | 35, -5.64 | 0, -0.02 |
| 378.2 | A | 0, -0.02 | 23, -4.24 | 1, -0.02 |
| 384.6 | A | 0, -0.04 | 18, -3.16 | 0, -0.01 |
| 396.2 | A | 0, -0.02 | 13, -1.72* | 0, -0.01 |
| 397.9 | A | 0, -0.01 | 31, -6.22* | 0, -0.01 |
| 398.8 | A | 0, -0.01 | 20, -2.70 | 0, -0.01 |
| 401.7 | A | 1, -0.06 | 16, -2.63 | 0, -0.01 |
| 411.2 | A | 0, -0.03 | 25, -4.49 | 0, 0.00 |
| 423.2 | A | 0, -0.02 | 32, -5.78 | 0, -0.01 |
| 428.4 | A | 0, -0.01 | 35, -6.47 | 0, -0.01 |
| 430.3 | A | 0, -0.01 | 34, -6.11 | 1, -0.02 |
| 436.7 | A | 1, -0.09 | 34, -6.32 | 0, -0.01 |
| 446.1 | A | 0, -0.02 | 37, -7.32 | 0, -0.01 |
| 463.1 | A | 0, -0.01 | 2, -0.31 | 0, 0.00 |
| 475.4 | A | 0, 0.00 | 2, -0.30 | 0, 0.00 |
| 493.3 | A | 0, -0.03 | 2, -0.32 | 0, 0.00 |
| 500.0 | A | 0, -0.01 | 1, -0.22 | 0, -0.01 |
| 513.0 | A | 0, 0.00 | 1, -0.32 | 0, 0.00 |
| 518.8 | A | 0, 0.00 | 2, -0.40 | 0, 0.00 |
| 529.5 | A | 0, 0.00 | 2, -0.48 | 0, 0.00 |
| 544.6 | A | 0, -0.02 | 2, -0.36 | 0, -0.01 |

For a small change of mass, or a mode that the element dominates, and unless the mode mixes with a near one of its own symmetry, a shift is close to ω[√(1 − s(1 − m/m′)) − 1], where m and m′ are the two masses and s is the element's share of the kinetic energy. That is exact for a diatomic molecule, and for any mode to first order in the change of mass. For the mode at 446 cm⁻¹ (A) with ⁴⁴Ca that is 446.1 × [√(1 − 0.372 × 0.0882) − 1] = -7.39 cm⁻¹, against -7.32 from the whole matrix. The shifts are harmonic, and leave out the change of volume and the disorder of a mixture of isotopes.

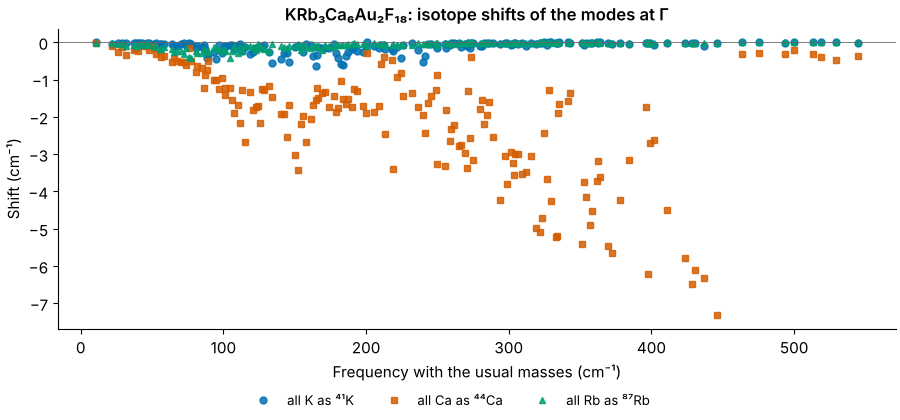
How far each real mode at Γ of ordering F1-10 (P1) moves when all atoms of one element are given another isotope's mass.
